# Growing a film: the amorphous limit and substrates: VBSO3, polymorph S2

The nominal charges in VBSO3 are V +5, B +3, S -2 and O -2.

Five copies of S1, of 96 atoms each, were melted in the learned potential at 2500 K, which is superheated and no melting point, and held there for 8 ps. Each liquid was relaxed as it stood, and also cooled from 1875 to 500 K at 43 K/ps and then relaxed.

To melt it, the crystal was expanded and heated in steps. The slowest element's mean square displacement in each step, as the median of the five, and then in each held liquid over its second half:
```
1200 K  0.57 Å²
1600 K  0.74 Å²
2000 K  2.36 Å²
2500 K  4.48 Å²
in the liquids: 5.4 6.0 7.4 2.9 3.8 Å²
```

Energies in meV/atom at 0 K. Strongest Bragg peak (S1 has 0.99; above 0.5 not counted as a glass). Share of the nominal anions bonded to another one.
```
melt  quench   E - E(S1)  V/V(S1)  Bragg peak  paired anions
   1  at once     +150.1     1.28        0.17           0.22
   2  at once     +109.1     1.28        0.16           0.19
   3  at once     +145.4     1.19        0.14           0.23
   4  at once     +150.4     1.22        0.19           0.19
   5  at once     +167.4     1.15        0.20           0.23
   1  cooled       +96.0     1.33        0.15           0.17
   2  cooled       +87.1     1.30        0.15           0.22
   3  cooled       +93.1     1.32        0.28           0.22
   4  cooled       +86.3     1.22        0.15           0.16
   5  cooled       +96.9     1.30        0.12           0.19
at once: 5 glasses, lowest +109.1, mean +144.5, standard deviation 21.5
cooled: 5 glasses, lowest +86.3, mean +91.9, standard deviation 4.9
```

The samples are small and were cooled in picoseconds, so a real amorphous film would lie lower, and the limit is an upper bound. The standard deviation is between melts, and leaves out the error of the potential. Only lattices were compared, with nothing calculated of the interface or of reactions at it. Matches in large cells often arise by chance.

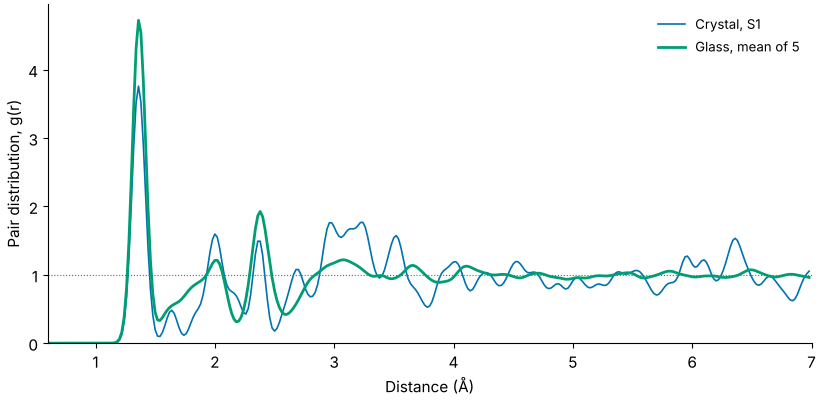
The pair distribution of all atoms in S1 and in the cooled glasses, broadened by 0.05 Å.

Each close polymorph's matches follow. Planes are indexed in the conventional cell on the first line, and a positive strain stretches the film.

```
S2: P-1, a b c 5.980 6.351 8.405, angles 90.7 101.4 109.5, from DFT
substrate  face        film plane  cells, film:substrate  area (Å²)  film's strains (%)
LiF        (0 0 1)     (0 0 1)                       2:9       71.2  +0.81 -1.37
Al2O3      (1 1 -2 0)  (0 0 1)                       2:2       71.1  +2.28 -2.90
MgO        (0 0 1)     (1 0 0)                      2:12      105.2  +0.00 -1.49
ZnO        (0 0 0 1)   (1 0 0)                      2:12      108.5  +1.96 -0.34
InP        (0 0 1)     (1 0 0)                       2:6      104.0  -0.58 -2.06
Au         (1 1 1)     (1 0 -1)                     2:16      116.6  +2.35 -1.01
substrates that match: 8 of 29, the first 6 shown
```

```
S9: P-1, a b c 6.019 9.736 10.837, angles 108.5 90.4 100.6, from DFT
substrate  face        film plane  cells, film:substrate  area (Å²)  film's strains (%)
SiC        (0 0 0 1)   (0 1 0)                       1:8       65.5  +2.17 -1.77
BaF2       (1 1 0)     (1 -1 0)                      1:4      107.5  +2.37 -2.90
TiO2       (1 1 0)     (0 0 1)                       2:6      114.8  +2.12 -2.46
MgF2       (1 1 0)     (0 0 1)                       2:6      118.1  +2.89 -0.34
substrates that match: 4 of 29
```

```
S12: P-1, a b c 7.150 8.558 10.061, angles 97.2 92.8 104.4, from DFT
substrate  face        film plane  cells, film:substrate  area (Å²)  film's strains (%)
Pt         (1 1 1)     (0 1 0)                      1:11       73.5  +2.80 -0.47
MgO        (1 1 0)     (0 1 -1)                      1:7       86.8  +1.75 -1.33
Al2O3      (0 0 0 1)   (0 0 1)                       2:6      117.2  +1.01 -2.12
ZnO        (0 0 0 1)   (0 0 1)                      2:13      117.5  +1.39 -2.23
LiF        (0 0 1)     (0 0 1)                      2:15      118.6  +2.96 -2.81
substrates that match: 5 of 29
```

```
S13: P1, a b c 5.999 10.116 10.529, angles 72.4 86.9 76.8, from DFT
substrate  face        film plane  cells, film:substrate  area (Å²)  film's strains (%)
MgO        (1 1 0)     (0 1 -1)                      1:8       99.2  +2.06 -1.34
SiC        (0 0 0 1)   (0 1 -1)                     1:12       98.2  +2.51 -2.72
LiF        (0 0 1)     (0 0 1)                      2:15      118.6  +1.95 -1.53
substrates that match: 3 of 29
```

```
S11: P1, a b c 7.148 8.552 10.065, angles 97.3 92.8 104.2, from DFT
substrate  face        film plane  cells, film:substrate  area (Å²)  film's strains (%)
Pt         (1 1 1)     (0 1 0)                      1:11       73.5  +2.82 -0.50
MgO        (1 1 0)     (0 1 -1)                      1:7       86.8  +1.74 -1.19
ZnO        (0 0 0 1)   (0 0 1)                      2:13      117.5  +1.29 -2.11
Al2O3      (0 0 0 1)   (0 0 1)                       2:6      117.2  +1.16 -2.24
LiF        (0 0 1)     (0 0 1)                      2:15      118.6  +2.83 -2.67
substrates that match: 5 of 29
```

```
S53: P-1, a b c 6.167 10.312 10.814, angles 96.8 93.0 106.2, from DFT
substrate  face        film plane  cells, film:substrate  area (Å²)  film's strains (%)
AlN        (0 0 0 1)   (0 1 0)                       1:8       66.6  +2.74 -2.61
LiF        (0 0 1)     (0 1 -1)                     1:11       87.0  +2.81 +0.82
Cu         (1 1 1)     (1 0 0)                      1:20      109.8  +1.52 -2.33
KCl        (0 0 1)     (0 1 1)                       1:5       97.0  +2.96 -2.19
Ge         (1 1 1)     (1 -1 0)                      1:8      110.7  +1.43 -2.18
GaAs       (1 1 1)     (1 -1 0)                      1:8      110.6  +1.35 -2.27
substrates that match: 7 of 29, the first 6 shown
```

```
S40: P-1, a b c 6.171 10.312 11.322, angles 106.3 95.4 106.2, from DFT
substrate  face        film plane  cells, film:substrate  area (Å²)  film's strains (%)
Pt         (1 1 1)     (1 0 0)                      1:16      106.9  -1.74 -2.87
Au         (1 1 1)     (1 0 0)                      1:16      116.6  +2.63 +1.44
MgF2       (1 1 0)     (0 0 1)                       2:6      118.1  -0.64 -2.71
substrates that match: 3 of 29
```

```
S15: P-1, a b c 5.988 6.287 9.119, angles 99.1 106.6 108.8, from DFT
substrate  face        film plane  cells, film:substrate  area (Å²)  film's strains (%)
MgF2       (1 1 0)     (1 -1 0)                      1:3       59.1  +0.55 -2.60
LiF        (0 0 1)     (1 0 0)                       1:7       55.4  +0.42 -2.61
InP        (0 0 1)     (0 1 0)                       1:3       52.0  +2.28 -2.87
MgO        (0 0 1)     (0 1 0)                       1:6       52.6  +2.87 -2.31
Pt         (1 1 1)     (0 0 1)                      2:11       73.5  +2.85 +0.31
Cu         (1 1 1)     (1 0 -1)                     2:20      109.8  +2.26 -2.31
substrates that match: 10 of 29, the first 6 shown
```

```
S14: P-1, a b c 6.131 10.329 10.743, angles 96.5 97.3 104.9, from DFT
substrate  face        film plane  cells, film:substrate  area (Å²)  film's strains (%)
SiC        (0 0 0 1)   (0 1 -1)                     1:10       81.8  +1.87 -2.59
AlN        (0 0 0 1)   (0 1 -1)                     1:10       83.3  +2.78 -1.72
Cu         (1 1 1)     (1 0 0)                      1:20      109.8  +2.17 -2.53
Ge         (1 1 1)     (1 -1 0)                      1:8      110.7  +1.90 -2.59
GaAs       (1 1 1)     (1 -1 0)                      1:8      110.6  +1.81 -2.67
substrates that match: 5 of 29
```

```
S65: P-1, a b c 5.395 6.105 10.763, angles 82.2 79.3 70.4, from DFT
substrate  face        film plane  cells, film:substrate  area (Å²)  film's strains (%)
GaP        (1 1 0)     (0 1 1)                       1:3       62.8  +0.85 -0.84
Si         (1 1 0)     (0 1 1)                       1:3       62.6  +0.76 -0.92
MgO        (0 0 1)     (0 0 1)                       2:7       61.3  -0.00 -1.12
CaF2       (1 1 0)     (0 1 1)                       1:3       62.1  +0.36 -1.32
SrTiO3     (1 1 0)     (0 1 1)                       1:3       64.4  +2.19 +0.48
TiO2       (1 1 0)     (0 1 0)                       2:6      114.8  +1.84 -1.24
substrates that match: 7 of 29, the first 6 shown
```

```
S52: P-1, a b c 5.514 6.094 10.780, angles 82.2 82.1 70.5, from DFT
substrate  face        film plane  cells, film:substrate  area (Å²)  film's strains (%)
SrTiO3     (1 1 0)     (0 1 1)                       1:3       64.4  +2.71 -2.11
ZnO        (0 0 0 1)   (0 1 0)                      2:13      117.5  +1.57 -1.74
MgF2       (1 1 0)     (0 1 0)                       2:6      118.1  +2.70 -2.31
substrates that match: 3 of 29
```

```
S57: P-1, a b c 4.837 6.245 10.290, angles 90.6 99.3 106.1, from DFT
substrate  face        film plane  cells, film:substrate  area (Å²)  film's strains (%)
KCl        (0 0 1)     (0 0 1)                       2:3       58.2  +2.56 -2.18
MgO        (1 1 0)     (0 1 0)                       2:8       99.2  +1.60 -0.65
SrTiO3     (1 1 0)     (0 1 -1)                      2:5      107.4  -0.84 -2.53
ZnO        (0 0 0 1)   (0 1 -1)                     2:12      108.5  +0.40 -2.76
Al2O3      (0 0 0 1)   (0 1 0)                       2:5       97.7  +2.45 -2.93
KTaO3      (1 1 0)     (0 1 -1)                      2:5      112.1  +1.32 -0.41
substrates that match: 8 of 29, the first 6 shown
```

```
S7: P-1, a b c 6.396 9.341 11.095, angles 109.3 99.1 103.9, from the potential
substrate  face        film plane  cells, film:substrate  area (Å²)  film's strains (%)
LiF        (0 0 1)     (0 1 -1)                      1:9       70.9  +0.97 -2.04
Cu         (1 1 1)     (1 0 0)                      1:17       95.1  +0.02 -2.80
Au         (1 1 1)     (0 0 1)                      2:16      114.6  +0.97 -2.11
MgO        (1 1 0)     (0 0 1)                       2:9      111.4  -1.36 -2.60
substrates that match: 4 of 29
```

Those substrates' conventional cells, in Å, as relaxed in r²SCAN+rVV10:
```
LiF      Fm-3m     3.977 3.977 3.977
Al2O3    R-3c      4.750 4.750 12.962
MgO      Fm-3m     4.187 4.187 4.187
ZnO      P6_3mc    3.231 3.231 5.201
InP      F-43m     5.887 5.887 5.887
Au       Fm-3m     4.103 4.103 4.103
SiC      P6_3mc    3.074 3.074 10.063
BaF2     Fm-3m     6.166 6.166 6.166
TiO2     P4_2/mnm  4.583 4.583 2.951
MgF2     P4_2/mnm  4.595 4.595 3.030
Pt       Fm-3m     3.929 3.929 3.929
AlN      P6_3mc    3.101 3.101 4.969
Cu       Fm-3m     3.561 3.561 3.561
KCl      Fm-3m     6.230 6.230 6.230
Ge       Fd-3m     5.654 5.654 5.654
GaAs     F-43m     5.649 5.649 5.649
GaP      F-43m     5.439 5.439 5.439
Si       Fd-3m     5.434 5.434 5.434
CaF2     Fm-3m     5.413 5.413 5.413
SrTiO3   Pm-3m     3.897 3.897 3.897
KTaO3    Pm-3m     3.982 3.982 3.982
```

Those substrates' conventional cells, in Å, as relaxed in the learned potential:
```
LiF      Fm-3m     3.970 3.970 3.970
Cu       Fm-3m     3.594 3.594 3.594
Au       Fm-3m     4.068 4.068 4.068
MgO      Fm-3m     4.185 4.185 4.185
```
